# The orderings of ThMn3Re2 on framework F1

ThMn3Re2 is treated as an alloy, with no charges. This lists ways in which its elements can be arranged on one framework, each relaxed, atoms and cell together. These energies come from the open learned potential PET-OMat (pet-omat-s v1.0.0), an open potential that learned PBE, not from DFT, and are for static structures at zero pressure.

Framework F1 was taken from state S2. In its cell of 36 atoms, Mn and Re share sites, which gives 86493225 arrangements. With the shared sites taken as alike it has space group C2/m, and 4 symmetry operations map the cell on itself. 728 distinct ones were relaxed. A lattice cluster expansion proposed most of them, by importance sampling, but every energy is the potential's own.

The mean cell, in Å and degrees: a 4.796, b 8.470, c 15.322, α 75.8, β 81.0, γ 90.0
Its other atoms, in fractional coordinates:
Th 0.937 0.135 0.125
Th 0.858 0.712 0.284
Th 0.445 0.785 0.109
Th 0.815 0.062 0.368
Th 0.366 0.363 0.267
Th 0.488 0.436 0.025
The shared sites:
1 0.011 0.956 0.978
2 0.294 0.541 0.414
3 0.044 0.309 0.913
4 0.137 0.404 0.726
5 0.475 0.897 0.555
6 0.223 0.636 0.564
7 0.649 0.250 0.696
8 0.971 0.897 0.555
9 0.298 0.836 0.404
10 0.511 0.109 0.978
11 0.329 0.106 0.830
12 0.584 0.360 0.834
13 0.374 0.993 0.250
14 0.840 0.107 0.830
15 0.167 0.097 0.665
16 0.758 0.673 0.485
17 0.930 0.509 0.140
18 0.546 0.826 0.908
19 0.638 0.904 0.723
20 0.974 0.392 0.563
21 0.719 0.139 0.558
22 0.152 0.750 0.695
23 0.465 0.393 0.562
24 0.791 0.389 0.416
25 0.006 0.664 0.986
26 0.830 0.602 0.836
27 0.086 0.863 0.827
28 0.333 0.602 0.837
29 0.667 0.595 0.668
30 0.261 0.191 0.480

Each line gives the elements on the shared sites in that order, the space group before relaxing if it isn't P1, the number of arrangements that symmetry makes the same as this one, the relaxed volume in Å³/atom, and the energy in meV per atom above the lowest state of ThMn3Re2 that the search found. These are the 100 lowest of the 728, in no order.

Mn Mn Re Re Mn Mn Mn Mn Mn Re Mn Mn Re Mn Re Re Re Re Re Mn Mn Mn Mn Mn Re Mn Mn Mn Re Re, Cm, ×2, 15.84, +2.6
Mn Re Mn Re Mn Mn Mn Mn Re Re Mn Mn Re Mn Re Re Re Re Re Mn Mn Mn Mn Mn Re Mn Mn Mn Re Mn, Cm, ×2, 15.92, +15.3
Re Mn Re Re Mn Mn Mn Mn Re Mn Mn Mn Re Mn Re Re Re Mn Re Mn Mn Mn Mn Re Mn Mn Mn Mn Re Re, Cm, ×2, 15.79, +8.0
Mn Mn Re Re Mn Mn Mn Mn Mn Re Mn Mn Re Mn Mn Re Re Re Re Mn Mn Mn Mn Re Re Mn Mn Mn Re Re, Cm, ×2, 15.84, +15.0
Re Re Re Re Mn Mn Mn Mn Mn Mn Mn Mn Re Mn Re Re Re Re Re Mn Mn Mn Mn Mn Mn Mn Mn Mn Re Re, C2/m, ×1, 15.77, +2.3
Mn Mn Re Re Mn Mn Mn Mn Re Re Mn Mn Re Mn Re Re Re Re Re Mn Mn Mn Mn Re Mn Mn Mn Mn Re Mn, Cm, ×2, 15.85, +8.3
Re Mn Re Re Mn Mn Mn Mn Re Mn Mn Mn Re Mn Re Mn Re Re Re Mn Mn Mn Mn Mn Re Mn Mn Mn Re Re, Cm, ×2, 15.82, +10.6
Re Mn Re Re Mn Mn Mn Mn Re Re Mn Mn Mn Mn Re Re Re Re Re Mn Mn Mn Mn Mn Mn Mn Mn Mn Re Re, Cm, ×2, 15.88, +11.1
Mn Mn Re Re Mn Mn Mn Mn Re Re Mn Mn Re Mn Re Re Re Re Re Mn Mn Mn Mn Mn Re Mn Mn Mn Mn Re, Cm, ×2, 15.88, +16.0
Mn Re Re Re Mn Mn Mn Mn Re Mn Mn Mn Re Mn Re Re Mn Re Re Mn Mn Mn Mn Re Mn Mn Mn Mn Re Re, Cm, ×2, 15.93, +12.4
Mn Mn Re Re Mn Mn Mn Mn Re Re Mn Mn Re Mn Re Re Re Mn Re Mn Mn Mn Mn Re Re Mn Mn Mn Re Mn, Cm, ×2, 15.83, +16.4
Re Re Mn Re Mn Mn Mn Mn Re Mn Mn Mn Re Mn Re Re Re Re Re Mn Mn Mn Mn Mn Mn Mn Mn Mn Re Re, Cm, ×2, 15.86, +8.5
Re Mn Re Re Mn Mn Mn Mn Re Re Mn Mn Re Mn Re Mn Re Mn Re Mn Mn Mn Mn Re Mn Mn Mn Mn Re Re, Cm, ×2, 15.77, +15.8
Mn Re Re Re Mn Mn Mn Mn Re Re Mn Mn Re Mn Re Re Mn Re Re Mn Mn Mn Mn Mn Mn Mn Mn Mn Re Re, Cm, ×2, 15.87, +7.9
Mn Re Re Re Mn Mn Mn Mn Re Re Mn Mn Re Mn Re Re Re Re Mn Mn Mn Mn Mn Mn Mn Mn Mn Mn Re Re, Cm, ×2, 15.85, +14.7
Re Mn Re Re Mn Mn Mn Mn Mn Re Mn Mn Re Mn Re Re Re Re Re Mn Mn Mn Mn Re Mn Mn Mn Mn Re Mn, Cm, ×2, 15.84, +10.0
Re Mn Re Re Mn Mn Mn Mn Re Mn Mn Mn Re Mn Re Re Mn Re Re Mn Mn Mn Mn Mn Re Mn Mn Mn Re Re, Cm, ×2, 15.88, +9.4
Mn Re Re Re Mn Mn Mn Mn Mn Mn Mn Mn Re Mn Re Re Re Re Re Mn Mn Mn Mn Re Re Mn Mn Mn Re Mn, Cm, ×2, 15.89, +9.3
Re Mn Re Re Mn Mn Mn Mn Re Mn Mn Mn Re Mn Re Re Re Re Mn Mn Mn Mn Mn Mn Re Mn Mn Mn Re Re, Cm, ×2, 15.87, +15.3
Re Re Re Re Mn Mn Mn Mn Mn Mn Mn Mn Re Mn Re Re Mn Re Re Mn Mn Mn Mn Re Mn Mn Mn Mn Re Re, Cm, ×2, 15.86, +8.6
Mn Mn Re Re Mn Mn Mn Mn Mn Mn Mn Mn Re Mn Re Re Re Re Re Mn Mn Mn Mn Re Re Mn Mn Mn Re Re, Cm, ×2, 15.85, +0.4
Mn Mn Re Re Mn Mn Mn Mn Mn Re Mn Mn Re Mn Re Re Mn Re Re Mn Mn Mn Mn Re Re Mn Mn Mn Re Re, Cm, ×2, 15.87, +9.6
Re Re Re Re Mn Mn Mn Mn Mn Re Mn Mn Re Mn Mn Re Re Re Re Mn Mn Mn Mn Mn Mn Mn Mn Mn Re Re, Cm, ×2, 15.81, +16.7
Re Re Re Re Mn Mn Mn Mn Re Mn Mn Mn Re Mn Re Re Mn Re Re Mn Mn Mn Mn Mn Re Mn Mn Mn Re Mn, Cm, ×2, 15.87, +16.7
Mn Mn Re Re Mn Mn Mn Mn Mn Re Mn Mn Re Mn Re Re Re Re Mn Mn Mn Mn Mn Re Re Mn Mn Mn Re Re, Cm, ×2, 15.84, +15.8
Re Mn Re Mn Mn Mn Mn Mn Mn Re Mn Mn Re Mn Re Re Re Re Re Mn Mn Mn Mn Re Mn Mn Mn Mn Re Re, Cm, ×2, 15.82, +16.2
Mn Re Re Re Mn Mn Mn Mn Re Mn Mn Mn Re Mn Re Mn Re Re Re Mn Mn Mn Mn Re Mn Mn Mn Mn Re Re, Cm, ×2, 15.84, +11.9
Re Re Re Re Mn Mn Mn Mn Mn Mn Mn Mn Mn Mn Re Re Re Re Re Mn Mn Mn Mn Re Mn Mn Mn Mn Re Re, Cm, ×2, 15.83, +9.9
Re Re Re Re Mn Mn Mn Mn Mn Re Mn Mn Re Mn Re Re Re Mn Re Mn Mn Mn Mn Mn Mn Mn Mn Mn Re Re, Cm, ×2, 15.77, +8.3
Re Mn Re Re Mn Mn Mn Mn Mn Re Mn Mn Re Mn Re Re Re Re Re Mn Mn Mn Mn Mn Re Mn Mn Mn Re Mn, Cm, ×2, 15.90, +13.2
Mn Re Re Re Mn Mn Mn Mn Re Re Mn Mn Mn Mn Re Re Re Re Re Mn Mn Mn Mn Mn Mn Mn Mn Mn Re Re, Cm, ×2, 15.88, +9.0
Re Mn Re Re Mn Mn Mn Mn Re Mn Mn Mn Re Mn Re Re Mn Mn Re Mn Mn Mn Mn Re Re Mn Mn Mn Re Re, Cm, ×2, 15.86, +15.8
Mn Mn Re Re Mn Mn Mn Mn Re Mn Mn Mn Re Mn Re Re Re Re Re Mn Mn Mn Mn Re Re Mn Mn Mn Re Mn, Cm, ×2, 15.89, +8.1
Re Mn Re Re Mn Mn Mn Mn Re Re Mn Mn Re Mn Re Mn Re Re Re Mn Mn Mn Mn Mn Mn Mn Mn Mn Re Re, Cm, ×2, 15.82, +11.4
Mn Re Re Re Mn Mn Mn Mn Mn Re Mn Mn Mn Mn Re Re Re Re Re Mn Mn Mn Mn Re Re Mn Mn Mn Re Mn, Cm, ×2, 15.90, +15.9
Mn Mn Re Re Mn Mn Mn Mn Re Re Mn Mn Re Mn Re Re Re Re Re Mn Mn Mn Mn Mn Re Mn Mn Mn Re Mn, Cm, ×2, 15.90, +8.4
Re Mn Re Re Mn Mn Mn Mn Re Mn Mn Mn Re Mn Re Re Re Mn Re Mn Mn Mn Mn Mn Re Mn Mn Mn Re Re, Cm, ×2, 15.83, +7.7
Mn Mn Re Re Mn Mn Mn Mn Mn Re Mn Mn Re Mn Re Re Re Re Re Mn Mn Mn Mn Re Mn Mn Mn Mn Re Re, C2/m, ×1, 15.80, +1.3
Re Re Re Re Mn Mn Mn Mn Mn Mn Mn Mn Re Mn Re Re Re Mn Re Mn Mn Mn Mn Re Mn Mn Mn Mn Re Re, Cm, ×2, 15.78, +9.7
Mn Re Re Re Mn Mn Mn Mn Re Mn Mn Mn Re Mn Re Re Re Re Mn Mn Mn Mn Mn Mn Re Mn Mn Mn Re Re, Cm, ×2, 15.88, +15.3
Re Mn Re Re Mn Mn Mn Mn Mn Mn Mn Mn Re Mn Re Re Re Re Re Mn Mn Mn Mn Re Re Mn Mn Mn Re Mn, Cm, ×2, 15.85, +8.4
Re Re Re Mn Mn Mn Mn Mn Re Mn Mn Mn Re Mn Re Re Re Re Re Mn Mn Mn Mn Mn Mn Mn Mn Mn Re Re, Cm, ×2, 15.84, +14.7
Mn Re Re Re Mn Mn Mn Mn Re Mn Mn Mn Re Mn Re Re Mn Re Re Mn Mn Mn Mn Mn Re Mn Mn Mn Re Re, Cm, ×2, 15.86, +10.2
Mn Mn Re Mn Mn Mn Mn Mn Re Re Mn Mn Re Mn Re Re Re Re Re Mn Mn Mn Mn Mn Re Mn Mn Mn Re Re, Cm, ×2, 15.87, +14.8
Mn Re Re Re Mn Mn Mn Mn Mn Re Mn Mn Re Mn Re Re Re Re Re Mn Mn Mn Mn Re Mn Mn Mn Mn Re Mn, Cm, ×2, 15.84, +10.3
Mn Mn Mn Re Mn Mn Mn Mn Re Re Mn Mn Re Mn Re Re Re Re Re Mn Mn Mn Mn Re Mn Mn Mn Mn Re Re, Cm, ×2, 15.84, +8.2
Mn Mn Re Re Mn Mn Mn Mn Mn Re Mn Mn Re Mn Re Re Re Mn Re Mn Mn Mn Mn Re Re Mn Mn Mn Re Re, Cm, ×2, 15.79, +9.4
Re Mn Re Re Mn Mn Mn Mn Re Re Mn Mn Re Mn Re Re Mn Re Re Mn Mn Mn Mn Mn Mn Mn Mn Mn Re Re, Cm, ×2, 15.88, +8.3
Re Re Re Re Mn Mn Mn Mn Re Mn Mn Mn Re Mn Re Re Re Mn Re Mn Mn Mn Mn Mn Re Mn Mn Mn Re Mn, Cm, ×2, 15.86, +15.1
Mn Mn Re Re Mn Mn Mn Mn Re Mn Mn Mn Re Mn Re Re Re Re Re Mn Mn Mn Mn Mn Mn Re Mn Mn Re Re, ×4, 15.95, +16.4
Re Re Re Re Mn Mn Mn Mn Re Mn Mn Mn Re Mn Re Re Mn Re Re Mn Mn Mn Mn Mn Mn Mn Mn Mn Re Re, Cm, ×2, 15.86, +7.6
Re Re Re Re Mn Mn Mn Mn Re Mn Mn Mn Mn Mn Re Mn Re Re Re Mn Mn Mn Mn Mn Re Mn Mn Mn Re Re, Cm, ×2, 15.84, +16.8
Mn Mn Re Re Mn Mn Mn Mn Re Mn Mn Mn Re Mn Re Re Re Re Re Mn Mn Mn Mn Mn Re Mn Mn Mn Re Re, C2/m, ×1, 15.88, +0.2
Mn Mn Re Re Mn Mn Mn Mn Re Re Mn Mn Re Mn Re Re Mn Re Re Mn Mn Mn Mn Mn Re Mn Mn Mn Re Re, Cm, ×2, 15.89, +9.7
Mn Mn Re Re Mn Mn Mn Mn Re Re Mn Mn Re Mn Re Re Re Re Mn Mn Mn Mn Mn Mn Re Mn Mn Mn Re Re, Cm, ×2, 15.87, +15.5
Mn Re Re Re Mn Mn Mn Mn Mn Re Mn Mn Mn Mn Re Re Re Re Re Mn Mn Mn Mn Mn Re Mn Mn Mn Re Re, Cm, ×2, 15.87, +7.8
Re Mn Re Mn Mn Mn Mn Mn Re Re Mn Mn Re Mn Re Re Re Re Re Mn Mn Mn Mn Mn Mn Mn Mn Mn Re Re, Cm, ×2, 15.87, +15.0
Re Re Re Re Mn Mn Mn Mn Mn Re Mn Mn Re Mn Re Re Re Mn Re Mn Mn Mn Mn Re Mn Mn Mn Mn Re Mn, Cm, ×2, 15.81, +16.7
Mn Re Re Re Mn Mn Mn Mn Re Mn Mn Mn Re Mn Re Re Re Re Re Mn Mn Mn Mn Mn Re Mn Mn Mn Re Mn, Cm, ×2, 15.90, +7.6
Re Re Mn Re Mn Mn Mn Mn Re Mn Mn Mn Re Mn Re Re Re Re Re Mn Mn Mn Mn Mn Re Mn Mn Mn Re Mn, C2/m, ×1, 15.93, +14.9
Re Mn Re Re Mn Mn Mn Mn Mn Mn Mn Mn Re Mn Re Re Re Re Re Mn Mn Mn Mn Mn Re Mn Mn Mn Re Re, Cm, ×2, 15.84, +2.3
Re Re Re Re Mn Mn Mn Mn Re Mn Mn Mn Re Mn Re Mn Re Re Re Mn Mn Mn Mn Mn Mn Mn Mn Mn Re Re, Cm, ×2, 15.78, +9.0
Mn Mn Re Re Mn Mn Mn Mn Re Re Mn Mn Re Mn Re Re Re Mn Re Mn Mn Mn Mn Re Mn Mn Mn Mn Re Re, Cm, ×2, 15.81, +7.9
Mn Re Mn Re Mn Mn Mn Mn Re Re Mn Mn Re Mn Re Re Re Mn Re Mn Mn Mn Mn Mn Re Mn Mn Mn Re Re, Cm, ×2, 15.84, +16.8
Mn Re Re Re Mn Mn Mn Mn Mn Re Mn Mn Re Mn Re Re Re Re Re Mn Mn Mn Mn Mn Mn Mn Mn Mn Re Re, Cm, ×2, 15.79, +1.9
Re Mn Re Re Mn Mn Mn Mn Re Mn Mn Mn Re Mn Re Re Re Re Re Mn Mn Mn Mn Re Mn Mn Mn Mn Re Mn, Cm, ×2, 15.85, +9.3
Mn Mn Re Re Mn Mn Mn Mn Re Re Mn Mn Re Mn Re Mn Re Re Re Mn Mn Mn Mn Mn Re Mn Mn Mn Re Re, Cm, ×2, 15.82, +10.6
Mn Mn Re Re Mn Mn Mn Mn Re Mn Mn Mn Re Mn Re Re Mn Re Re Mn Mn Mn Mn Re Re Mn Mn Mn Re Re, Cm, ×2, 15.87, +10.0
Mn Mn Re Re Mn Mn Mn Mn Re Re Mn Mn Re Mn Mn Re Re Re Re Mn Mn Mn Mn Mn Re Mn Mn Mn Re Re, Cm, ×2, 15.88, +14.3
Re Mn Re Re Mn Mn Mn Mn Re Mn Mn Mn Re Mn Re Re Re Mn Re Mn Mn Mn Mn Re Re Mn Mn Mn Re Mn, Cm, ×2, 15.84, +15.6
Mn Re Re Re Mn Mn Mn Mn Mn Re Mn Mn Re Mn Re Re Re Mn Re Mn Mn Mn Mn Mn Re Mn Mn Mn Re Re, Cm, ×2, 15.77, +10.4
Re Mn Re Re Mn Mn Mn Mn Mn Re Mn Mn Mn Mn Re Re Re Re Re Mn Mn Mn Mn Re Mn Mn Mn Mn Re Re, Cm, ×2, 15.88, +9.7
Re Re Mn Re Mn Mn Mn Mn Mn Mn Mn Mn Re Mn Re Re Re Re Re Mn Mn Mn Mn Mn Re Mn Mn Mn Re Re, Cm, ×2, 15.85, +8.6
Re Re Re Re Mn Mn Mn Mn Re Mn Mn Mn Re Mn Re Re Re Mn Re Mn Mn Mn Mn Mn Mn Mn Mn Mn Re Re, Cm, ×2, 15.79, +7.2
Mn Mn Mn Re Mn Mn Mn Mn Re Re Mn Mn Re Mn Re Re Re Re Re Mn Mn Mn Mn Re Re Mn Mn Mn Re Mn, C2/m, ×1, 15.90, +15.4
Mn Mn Re Mn Mn Mn Mn Mn Mn Re Mn Mn Re Mn Re Re Re Re Re Mn Mn Mn Mn Re Re Mn Mn Mn Re Re, Cm, ×2, 15.83, +14.9
Mn Re Re Re Mn Mn Mn Mn Re Re Mn Mn Re Mn Re Re Re Re Re Mn Mn Mn Mn Mn Mn Mn Mn Mn Re Mn, Cm, ×2, 15.85, +7.7
Mn Mn Re Re Mn Mn Mn Mn Re Re Mn Mn Re Mn Re Re Re Mn Re Mn Mn Mn Mn Mn Re Mn Mn Mn Re Re, Cm, ×2, 15.81, +8.8
Mn Re Re Re Mn Mn Mn Mn Mn Re Mn Mn Re Mn Mn Re Re Re Re Mn Mn Mn Mn Mn Re Mn Mn Mn Re Re, Cm, ×2, 15.83, +15.8
Re Mn Re Re Mn Mn Mn Mn Mn Re Mn Mn Re Mn Re Re Mn Re Re Mn Mn Mn Mn Re Mn Mn Mn Mn Re Re, Cm, ×2, 15.88, +8.3
Re Mn Mn Re Mn Mn Mn Mn Re Mn Mn Mn Re Mn Re Re Re Re Re Mn Mn Mn Mn Re Mn Mn Mn Mn Re Re, Cm, ×2, 15.84, +9.2
Re Mn Re Re Mn Mn Mn Mn Mn Mn Mn Mn Re Mn Re Re Re Mn Re Mn Mn Mn Mn Re Re Mn Mn Mn Re Re, Cm, ×2, 15.80, +8.2
Re Re Re Re Mn Mn Mn Mn Mn Mn Mn Mn Re Mn Re Re Re Re Re Mn Mn Mn Mn Re Mn Mn Mn Mn Re Mn, Cm, ×2, 15.82, +10.9
Re Mn Re Mn Mn Mn Mn Mn Re Mn Mn Mn Re Mn Re Re Re Re Re Mn Mn Mn Mn Mn Re Mn Mn Mn Re Re, Cm, ×2, 15.87, +14.3
Mn Re Re Re Mn Mn Mn Mn Mn Re Mn Mn Re Mn Re Mn Mn Re Re Mn Mn Mn Mn Re Re Mn Mn Mn Re Re, Cm, ×2, 15.85, +16.8
Re Re Re Re Mn Mn Mn Mn Mn Re Mn Mn Re Mn Re Re Re Re Re Mn Mn Mn Mn Mn Mn Mn Mn Mn Re Mn, Cm, ×2, 15.82, +10.2
Mn Re Re Re Mn Mn Mn Mn Mn Mn Mn Mn Re Mn Re Mn Re Re Re Mn Mn Mn Mn Re Re Mn Mn Mn Re Re, Cm, ×2, 15.81, +6.7
Mn Mn Re Re Mn Mn Mn Mn Re Re Mn Mn Re Mn Re Re Mn Re Re Mn Mn Mn Mn Re Mn Mn Mn Mn Re Re, Cm, ×2, 15.87, +7.7
Re Mn Re Re Mn Mn Mn Mn Mn Re Mn Mn Re Mn Re Mn Re Re Re Mn Mn Mn Mn Re Mn Mn Mn Mn Re Re, Cm, ×2, 15.79, +9.7
Mn Re Mn Re Mn Mn Mn Mn Re Mn Mn Mn Re Mn Re Re Re Re Re Mn Mn Mn Mn Mn Re Mn Mn Mn Re Re, Cm, ×2, 15.91, +7.8
Mn Re Re Re Mn Mn Mn Mn Re Re Mn Mn Mn Mn Re Re Re Re Re Mn Mn Mn Mn Mn Re Mn Mn Mn Re Mn, Cm, ×2, 15.90, +16.6
Mn Re Re Re Mn Mn Mn Mn Re Mn Mn Mn Re Mn Re Re Re Re Re Mn Mn Mn Mn Re Mn Mn Mn Mn Re Mn, Cm, ×2, 15.90, +12.5
Re Re Re Re Mn Mn Mn Mn Re Mn Mn Mn Mn Mn Re Re Re Re Re Mn Mn Mn Mn Mn Mn Mn Mn Mn Re Re, Cm, ×2, 15.84, +10.1
Re Re Mn Re Mn Mn Mn Mn Re Re Mn Mn Re Mn Re Re Re Re Re Mn Mn Mn Mn Mn Mn Mn Mn Mn Re Mn, Cm, ×2, 15.90, +16.4
Re Mn Re Re Mn Mn Mn Mn Mn Re Mn Mn Re Mn Re Re Re Re Re Mn Mn Mn Mn Mn Mn Mn Mn Mn Re Re, Cm, ×2, 15.83, +3.6
Re Mn Re Re Mn Mn Mn Mn Re Re Mn Mn Re Mn Re Re Re Re Re Mn Mn Mn Mn Mn Mn Mn Mn Mn Mn Re, Cm, ×2, 15.87, +16.3
Mn Re Re Re Mn Mn Mn Mn Mn Re Mn Mn Re Mn Re Re Re Re Mn Mn Mn Mn Mn Mn Re Mn Mn Mn Re Re, Cm, ×2, 15.82, +16.6
Mn Re Re Re Mn Mn Mn Mn Mn Mn Mn Mn Re Mn Re Re Re Re Re Mn Mn Mn Mn Mn Re Mn Mn Mn Re Re, Cm, ×2, 15.83, +1.2
Re Mn Re Re Mn Mn Mn Mn Mn Re Mn Mn Re Mn Mn Re Re Re Re Mn Mn Mn Mn Re Mn Mn Mn Mn Re Re, Cm, ×2, 15.82, +16.4
Mn Re Re Re Mn Mn Mn Mn Mn Re Mn Mn Re Mn Re Re Mn Re Re Mn Mn Mn Mn Mn Re Mn Mn Mn Re Re, Cm, ×2, 15.85, +10.6

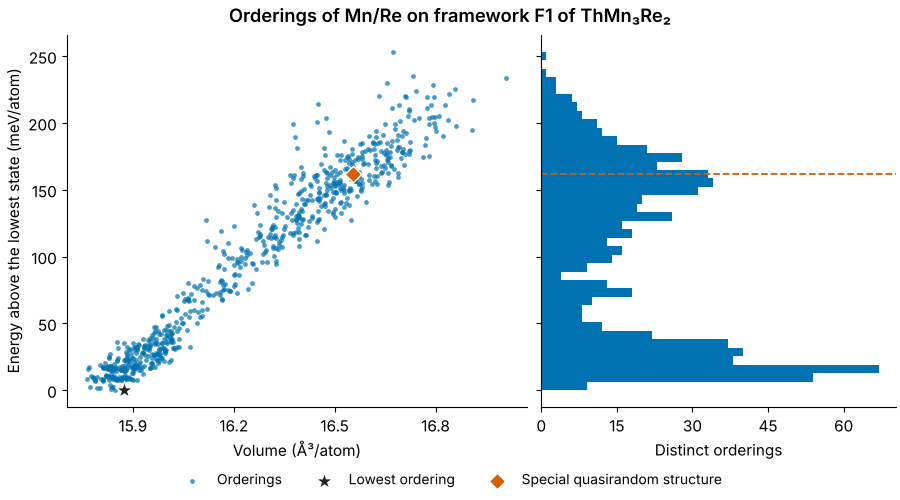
A sample of 728 orderings of Mn/Re in the 36-atom cell of framework F1, weighted towards low energies, lies from +0.2 to +253.4 meV/atom once relaxed. The special quasirandom structure lies at +162.0.
